# Field gradients at the nuclei: Ba3Ta4Ga13, polymorph S3

Ba3Ta4Ga13 is treated as an alloy, with no charges.

A nucleus with a spin above 1/2 isn't spherical, so its energy depends on its direction in the gradient of the electric field at its site. That gradient is a traceless tensor, zero at a cubic site, and comes mostly from the atom's own p and d electrons close to the nucleus. It is therefore a sensitive mark of how a site is bonded. Its principal values are ordered so that |Vxx| ≤ |Vyy| ≤ |Vzz|, and it is described by Vzz and the asymmetry η = |Vxx − Vyy|/|Vzz|. The sign of Vzz means little where η is near 1.

VASP finds the tensor from the all-electron density that the PAW method rebuilds inside each atom. The structures are held as they were relaxed in r²SCAN+rVV10, and the dispersion term, which hardly touches the density, is left out here. Each run is made in r²SCAN and again in LAK, a meta-GGA of another design, and the difference is the error bar. Each functional has its own zero of total energy, so the two energies can't be compared. The bar shows how far a value hangs on the functional, and leaves out the error of the structure, vibrations and spin–orbit coupling. Like atoms' values are averaged. A gradient under 0.005×10²¹ V/m² is within the numerical noise, and gets no η or coupling.

The coupling C_Q = eQVzz/h sets the levels of H = h C_Q [3Iz² − I(I + 1) + η(Ix² − Iy²)]/(4I(2I − 1)), whose transitions in no magnetic field are the lines of quadrupole resonance. Nuclear constants, which are inputs: ⁶⁹Ga, spin 3/2, Q = 171 mb; ¹³⁷Ba, spin 3/2, Q = 236 mb; ¹⁸¹Ta, spin 7/2, Q = 3170 mb.

Ordering of polymorph S3: S3, Cm, 40 atoms, standing for orderings with 100% of the polymorph's weight at 300 K. Taken as metals: Ba3Ta4Ga13, BaGa4, Ta3Ga2, BaGa2.

For reference, BaGa4, Ta3Ga2 and BaGa2 are relaxed in the same way and put through the same calculation. They made up the lowest mixture of competing phases at 0 K in the learned potential of the structure search. DFT may favour another mixture, so a sample that split could hold other phases, with other spectra.

## Ba3Ta4Ga13, polymorph S3

Within 0.02 Å its space group is Cm, and its cell of 40 atoms has these vectors in Å, which fix x, y and z: a₁ = (0.0000, 4.4315, 0.0000); a₂ = (-0.5237, 0.0000, 8.1062); a₃ = (23.8930, -2.2157, 0.0000). Each atom's number in VASP's tables for this cell (a supercell has its own), its site and its fractional coordinates are:

```
  1 Ga1   0.18131 0.33045 0.36262
  2 Ga2   0.93051 0.08141 0.86102
  3 Ga3   0.03237 0.44222 0.06474
  4 Ga4   0.13058 0.48611 0.26116
  5 Ga5   0.81282 0.53758 0.62564
  6 Ga6   0.34344 0.53617 0.68687
  7 Ga7   0.81629 0.87486 0.63257
  8 Ga8   0.64650 0.31562 0.29300
  9 Ga9   0.54383 0.62674 0.08766
 10 Ga10  0.75384 0.32944 0.50768
 11 Ga11  0.13057 0.13849 0.26114
 12 Ga12  0.93165 0.40033 0.86330
 13 Ga13  0.34907 0.87750 0.69814
 14 Ga14  0.17961 0.67400 0.35922
 15 Ga15  0.39584 0.06363 0.79168
 16 Ga16  0.69964 0.52966 0.39928
 17 Ga17  0.07828 0.94527 0.15656
 18 Ga18  0.44085 0.58438 0.88169
 19 Ga19  0.54096 0.93957 0.08191
 20 Ga20  0.18142 0.99055 0.36284
 21 Ga21  0.29690 0.08302 0.59381
 22 Ga22  0.39578 0.38917 0.79157
 23 Ga23  0.07994 0.62498 0.15989
 24 Ga24  0.24303 0.82874 0.48607
 25 Ga25  0.44200 0.90521 0.88401
 26 Ga26  0.03432 0.11639 0.06865
 27 Ba1   0.58110 0.29597 0.16221
 28 Ba2   0.98981 0.76129 0.97961
 29 Ba3   0.85040 0.21723 0.70079
 30 Ba4   0.48434 0.26151 0.96867
 31 Ba5   0.62957 0.81425 0.25914
 32 Ba6   0.88958 0.72193 0.77917
 33 Ta1   0.28676 0.39828 0.57351
 34 Ta2   0.76386 0.01106 0.52772
 35 Ta3   0.70961 0.85498 0.41921
 36 Ta4   0.76183 0.65675 0.52366
 37 Ta5   0.29526 0.73734 0.59052
 38 Ta6   0.70091 0.19396 0.40182
 39 Ta7   0.23259 0.50452 0.46519
 40 Ta8   0.23465 0.14429 0.46930
```

| Site | Atoms in the cell | Neighbours (within 1.2 times either atom's nearest, as they are or scaled by covalent radii, with no atom but hydrogen between; a cation among anions lists only those) |
| --- | --- | --- |
| Ga1 | 1 | 4 Ta at 2.67–3.05 Å; 8 Ga at 2.76–2.85 Å |
| Ga2 | 1 | 5 Ga at 2.59–2.76 Å; 5 Ba at 3.41–4.05 Å |
| Ga3 | 1 | 4 Ga at 2.63–2.71 Å; 5 Ba at 3.40–3.48 Å |
| Ga4 | 1 | 6 Ga at 2.71–2.82 Å; 4 Ba at 3.47–3.52 Å |
| Ga5 | 1 | 3 Ga at 2.66–2.73 Å; 5 Ta at 2.68–2.90 Å; 1 Ga at 3.19 Å; 1 Ba at 3.26 Å; 1 Ba at 3.87 Å |
| Ga6 | 1 | 4 Ga at 2.66–2.84 Å; 2 Ta at 2.86–2.91 Å; 4 Ba at 3.41–3.44 Å |
| Ga7 | 1 | 4 Ta at 2.65–3.05 Å; 5 Ga at 2.71–2.97 Å; 1 Ba at 3.13 Å; 1 Ba at 3.79 Å |
| Ga8 | 1 | 7 Ga at 2.72–2.98 Å; 1 Ta at 2.84 Å; 1 Ba at 3.12 Å; 1 Ba at 4.10 Å |
| Ga9 | 1 | 5 Ga at 2.55–2.81 Å; 3 Ba at 3.32–3.62 Å; 1 Ba at 3.97 Å |
| Ga10 | 1 | 9 Ta at 2.66–2.85 Å; 2 Ga at 3.15–3.19 Å |
| Ga11 | 1 | 6 Ga at 2.72–2.86 Å; 4 Ba at 3.44–3.54 Å |
| Ga12 | 1 | 5 Ga at 2.59–2.80 Å; 5 Ba at 3.40–4.07 Å |
| Ga13 | 1 | 5 Ga at 2.62–3.09 Å; 1 Ta at 2.74 Å; 4 Ba at 3.25–3.54 Å |
| Ga14 | 1 | 5 Ga at 2.57–2.80 Å; 3 Ta at 2.96–2.98 Å; 2 Ba at 3.50 Å |
| Ga15 | 1 | 5 Ga at 2.62–2.76 Å; 4 Ba at 3.40–3.55 Å |
| Ga16 | 1 | 5 Ta at 2.65–3.08 Å; 6 Ga at 2.71–3.15 Å |
| Ga17 | 1 | 5 Ga at 2.59–2.86 Å; 4 Ba at 3.52–3.60 Å |
| Ga18 | 1 | 4 Ga at 2.59–2.69 Å; 5 Ba at 3.45–3.54 Å |
| Ga19 | 1 | 5 Ga at 2.55–2.84 Å; 4 Ba at 3.37–3.88 Å |
| Ga20 | 1 | 3 Ga at 2.57–2.78 Å; 5 Ta at 2.76–2.88 Å; 2 Ba at 3.56 Å |
| Ga21 | 1 | 5 Ta at 2.64–3.05 Å; 3 Ga at 2.97–3.09 Å; 2 Ba at 3.50 Å |
| Ga22 | 1 | 5 Ga at 2.59–2.84 Å; 4 Ba at 3.34–3.52 Å |
| Ga23 | 1 | 5 Ga at 2.61–2.81 Å; 4 Ba at 3.47–3.53 Å |
| Ga24 | 1 | 9 Ta at 2.62–2.81 Å |
| Ga25 | 1 | 4 Ga at 2.60–2.71 Å; 5 Ba at 3.42–3.59 Å |
| Ga26 | 1 | 4 Ga at 2.59–2.67 Å; 5 Ba at 3.41–3.52 Å |
| Ba1 | 1 | 15 Ga at 3.12–3.60 Å; 5 Ba at 4.43–4.67 Å |
| Ba2 | 1 | 12 Ga at 3.40–3.97 Å; 7 Ba at 4.43–4.78 Å |
| Ba3 | 1 | 12 Ga at 3.13–3.54 Å; 2 Ga at 4.05–4.07 Å; 2 Ta at 4.11 Å; 4 Ba at 4.40–4.55 Å |
| Ba4 | 1 | 12 Ga at 3.42–3.97 Å; 7 Ba at 4.43–4.65 Å |
| Ba5 | 1 | 12 Ga at 3.44–3.56 Å; 1 Ta at 3.82 Å; 1 Ga at 4.10 Å; 4 Ba at 4.43–4.67 Å; 1 Ta at 4.45 Å |
| Ba6 | 1 | 16 Ga at 3.25–3.87 Å; 5 Ba at 4.40–4.78 Å |
| Ta1 | 1 | 6 Ga at 2.64–2.86 Å; 5 Ta at 2.76–3.33 Å; 2 Ba at 4.11 Å |
| Ta2 | 1 | 6 Ga at 2.66–2.81 Å; 4 Ta at 2.81–2.87 Å |
| Ta3 | 1 | 7 Ga at 2.65–2.98 Å; 3 Ta at 2.81–3.06 Å; 1 Ba at 3.82 Å |
| Ta4 | 1 | 6 Ga at 2.66–3.08 Å; 8 Ta at 2.78–3.33 Å |
| Ta5 | 1 | 8 Ga at 2.65–2.91 Å; 3 Ta at 2.76–2.78 Å |
| Ta6 | 1 | 7 Ga at 2.67–2.88 Å; 3 Ta at 2.78–2.81 Å; 1 Ba at 4.45 Å |
| Ta7 | 1 | 7 Ga at 2.65–2.96 Å; 4 Ta at 2.78–2.93 Å |
| Ta8 | 1 | 6 Ga at 2.62–3.05 Å; 6 Ta at 2.78–3.13 Å |

The main run is in r²SCAN, on a 9×5×2 mesh of k-points. Its settings, its last cycles and its gradients are:

```
ENCUT = 600
LASPH = True
EDIFF = 1.2e-05
ISMEAR = 0
SIGMA = 0.1
METAGGA = R2SCAN
LEFG = True

       N       E                     dE             d eps       ncg     rms          rms(c)
DAV:   6    -0.886148028825E+03    0.50977E-03   -0.36974E-03 26400   0.250E-01    0.117E-02
DAV:   7    -0.886148053315E+03   -0.24490E-04   -0.48597E-05 24360   0.300E-02    0.311E-02
DAV:   8    -0.886148056560E+03   -0.32453E-05   -0.65043E-06 21960   0.956E-03
   1 F= -.88614806E+03 E0= -.88611040E+03  d E =-.753174E-01

Electric field gradients (V/A^2)
---------------------------------------------------------------------
 ion       V_xx      V_yy      V_zz      V_xy      V_xz      V_yz
---------------------------------------------------------------------
   1      -4.842   -37.922    42.764    -0.013    -3.889     0.024
   2       8.566    14.131   -22.697    -0.009    -8.799    -0.001
   3     -28.643    19.471     9.172    -0.024    18.477    -0.011
   4     -31.051    20.321    10.730     0.001   -12.642    -0.001
   5      -0.131   -36.227    36.358    -0.008    38.447     0.002
   6     -41.124    37.947     3.178    -0.011    -8.589     0.008
   7     -16.110   -27.754    43.864     0.003    -7.434    -0.003
   8     -50.607    31.507    19.100     0.032    26.682     0.020
   9      17.839    11.893   -29.732     0.001    20.378     0.007
  10      49.072   -19.730   -29.341    -0.002   -31.421     0.005
  11      15.481    -1.779   -13.701    -0.029    15.420    -0.029
  12      14.927    11.243   -26.171    -0.004     4.616     0.002
  13     -52.468    50.529     1.939    -0.002   -44.345     0.025
  14       1.472    -7.304     5.832    -0.015     1.093    -0.000
  15       1.230    22.261   -23.491    -0.020    22.358    -0.015
  16      61.849    -6.913   -54.936    -0.007    11.491     0.008
  17      18.948    20.585   -39.533    -0.029    52.832    -0.011
  18     -23.048    28.848    -5.800    -0.013    17.163    -0.011
  19      34.221     5.009   -39.230    -0.026     1.992    -0.013
  20      25.297   -66.230    40.933    -0.011   -25.521     0.004
  21      53.491    -9.850   -43.640    -0.002   -24.399    -0.006
  22      20.913    13.370   -34.284    -0.007   -43.888     0.005
  23       9.729    21.928   -31.657    -0.008   -18.302    -0.021
  24      42.201   -16.220   -25.981    -0.033    41.788    -0.006
  25     -20.639    28.576    -7.937     0.009   -24.957     0.008
  26       1.901     9.400   -11.300     0.020   -12.561     0.006
  27     -14.977    16.840    -1.863    -0.002    -2.592     0.013
  28       0.496     4.376    -4.872    -0.001     0.802     0.004
  29       2.339     6.377    -8.716     0.017    30.581     0.029
  30      -2.730    25.614   -22.884    -0.007    -0.131    -0.002
  31     -22.200    12.948     9.252     0.021    -1.810    -0.003
  32      41.243   -26.950   -14.293     0.006     2.504     0.003
  33     -88.711   205.758  -117.048    -0.028    12.356     0.009
  34     -11.283    20.624    -9.341    -0.091    51.037    -0.024
  35     -96.356   162.077   -65.721    -0.058    -4.077     0.024
  36     138.277  -147.414     9.137    -0.000    46.536    -0.044
  37      60.015   -52.211    -7.804    -0.033   -70.238     0.024
  38      26.874   -27.001     0.127    -0.077   163.500    -0.019
  39     -15.296    27.253   -11.957     0.005   -26.623     0.026
  40     131.565  -112.452   -19.114    -0.055    17.894     0.026
```

For an error bar it is repeated in LAK, on a 9×5×2 mesh of k-points. Its settings, its last cycles and its gradients are:

```
ENCUT = 600
LASPH = True
EDIFF = 1.2e-05
ISMEAR = 0
SIGMA = 0.1
METAGGA = LAK
LEFG = True

       N       E                     dE             d eps       ncg     rms          rms(c)
DAV:  27     0.915250541733E+03   -0.25223E-03   -0.57017E-06 17940   0.253E-02    0.639E-02
DAV:  28     0.915250238066E+03   -0.30367E-03   -0.10698E-05 18120   0.200E-02    0.688E-02
DAV:  29     0.915250239446E+03    0.13804E-05   -0.86715E-06 17940   0.246E-02
   1 F= 0.91525024E+03 E0= 0.91528655E+03  d E =-.726124E-01

Electric field gradients (V/A^2)
---------------------------------------------------------------------
 ion       V_xx      V_yy      V_zz      V_xy      V_xz      V_yz
---------------------------------------------------------------------
   1      -3.940   -37.922    41.862    -0.014    -3.688     0.022
   2      10.624    12.905   -23.530    -0.014    -8.567    -0.005
   3     -28.205    19.738     8.467    -0.028    16.963    -0.017
   4     -31.110    19.714    11.396    -0.008   -12.040    -0.004
   5      -0.483   -35.930    36.413     0.011    38.865    -0.001
   6     -41.010    37.886     3.124     0.003    -7.648     0.009
   7     -15.565   -28.086    43.651     0.007    -5.855     0.004
   8     -50.028    30.001    20.026     0.031    25.555     0.014
   9      18.897    11.293   -30.190    -0.001    20.635     0.006
  10      49.068   -18.766   -30.302     0.010   -32.282    -0.005
  11      16.452    -2.768   -13.684    -0.033    14.886    -0.033
  12      16.776    10.173   -26.949    -0.008     4.931     0.004
  13     -51.922    50.240     1.682    -0.008   -44.998     0.026
  14       1.708    -6.412     4.704    -0.015     1.265     0.002
  15       2.000    22.335   -24.335    -0.016    22.388    -0.003
  16      64.305    -7.774   -56.532    -0.008    11.559     0.007
  17      20.063    19.499   -39.562    -0.031    53.412    -0.012
  18     -21.739    28.461    -6.721    -0.011    15.513    -0.003
  19      35.381     4.631   -40.011    -0.034     2.534    -0.018
  20      23.917   -63.501    39.583    -0.005   -26.195     0.001
  21      53.442    -8.560   -44.882    -0.003   -23.666    -0.010
  22      21.047    13.848   -34.895    -0.001   -43.233     0.000
  23      10.867    21.249   -32.115    -0.014   -18.427    -0.025
  24      41.563   -14.843   -26.720    -0.044    41.942    -0.006
  25     -19.872    28.355    -8.483     0.020   -23.237     0.002
  26       4.010     8.680   -12.690     0.031    -9.973     0.014
  27     -17.271    17.339    -0.068    -0.016    -3.086     0.004
  28      -1.604     4.809    -3.204     0.012     0.675    -0.008
  29       4.045     8.014   -12.059     0.013    31.311     0.047
  30      -4.923    28.252   -23.329     0.002    -0.637    -0.028
  31     -21.313    10.948    10.365     0.024    -2.261     0.001
  32      44.795   -28.867   -15.929    -0.002     3.606     0.005
  33     -99.041   232.616  -133.574    -0.055     9.865    -0.009
  34      -7.526    15.666    -8.140    -0.078    59.290    -0.016
  35     -96.087   178.654   -82.568    -0.039    -2.563     0.028
  36     148.829  -157.035     8.206     0.012    38.505    -0.031
  37      69.858   -60.483    -9.376    -0.052   -78.580     0.010
  38      44.610   -40.590    -4.020    -0.035   182.485    -0.029
  39     -17.628    26.544    -8.916     0.003   -29.584     0.029
  40     136.732  -119.898   -16.834    -0.064    31.246     0.049
```

At Ta1, atom 33 of the table, the tensor's principal values are -84.08, -121.68 and 205.76 V/Å². As 1 V/Å² is 10²⁰ V/m², Vzz = 20.576×10²¹ V/m², and η = |-8.408 − (-12.168)|/20.576 = 0.18. Its coupling is C_Q = eQVzz/h = 0.02418 × (3170) × (20.576) = 1577.140 MHz.

| Site | Atoms | Vzz (10²¹ V/m²) | η |
| --- | --- | --- | --- |
| Ga1 | 1 | +4.308 ± 0.092 | 0.76 ± 0.04 |
| Ga2 | 1 | -2.500 ± 0.056 | 0.13 ± 0.12 |
| Ga3 | 1 | -3.617 ± 0.132 | 0.08 ± 0.06 |
| Ga4 | 1 | -3.458 ± 0.029 | 0.18 ± 0.03 |
| Ga5 | 1 | +6.067 ± 0.032 | 0.19 ± 0.02 |
| Ga6 | 1 | -4.273 ± 0.043 | 0.78 ± 0.02 |
| Ga7 | 1 | +4.477 ± 0.055 | 0.24 ± 0.03 |
| Ga8 | 1 | -5.965 ± 0.129 | 0.06 ± 0.03 |
| Ga9 | 1 | -3.727 ± 0.044 | 0.36 ± 0.04 |
| Ga10 | 1 | +6.011 ± 0.043 | 0.34 ± 0.04 |
| Ga11 | 1 | +2.212 ± 0.045 | 0.84 ± 0.08 |
| Ga12 | 1 | -2.668 ± 0.082 | 0.16 ± 0.10 |
| Ga13 | 1 | -7.729 ± 0.021 | 0.31 ± 0.01 |
| Ga14 | 1 | -0.730 ± 0.089 | 0.67 ± 0.06 |
| Ga15 | 1 | -3.668 ± 0.046 | 0.21 ± 0.01 |
| Ga16 | 1 | +6.297 ± 0.243 | 0.78 ± 0.02 |
| Ga17 | 1 | -7.068 ± 0.024 | 0.42 ± 0.03 |
| Ga18 | 1 | -3.363 ± 0.217 | 0.72 ± 0.09 |
| Ga19 | 1 | -3.928 ± 0.081 | 0.74 ± 0.02 |
| Ga20 | 1 | -6.623 ± 0.273 | 0.81 ± 0.06 |
| Ga21 | 1 | +5.928 ± 0.043 | 0.67 ± 0.04 |
| Ga22 | 1 | -5.853 ± 0.011 | 0.54 ± 0.02 |
| Ga23 | 1 | -3.859 ± 0.034 | 0.14 ± 0.04 |
| Ga24 | 1 | +6.204 ± 0.054 | 0.48 ± 0.04 |
| Ga25 | 1 | -4.004 ± 0.194 | 0.43 ± 0.06 |
| Ga26 | 1 | -1.889 ± 0.154 | 0.00 ± <0.01 |
| Ba1 | 1 | +1.684 ± 0.097 | 0.84 ± 0.11 |
| Ba2 | 1 | -0.499 ± 0.018 | 0.75 ± 0.32 |
| Ba3 | 1 | -3.427 ± 0.207 | 0.63 ± 0.07 |
| Ba4 | 1 | +2.561 ± 0.264 | 0.79 ± 0.13 |
| Ba5 | 1 | -2.230 ± 0.083 | 0.16 ± 0.14 |
| Ba6 | 1 | +4.136 ± 0.365 | 0.30 ± 0.02 |
| Ta1 | 1 | +20.576 ± 2.686 | 0.18 ± 0.01 |
| Ta2 | 1 | -6.136 ± 0.577 | 0.33 ± 0.21 |
| Ta3 | 1 | +16.208 ± 1.658 | 0.20 ± 0.11 |
| Ta4 | 1 | +15.330 ± 0.538 | 0.92 ± 0.06 |
| Ta5 | 1 | +10.410 ± 1.414 | 0.00 ± 0.02 |
| Ta6 | 1 | +17.755 ± 2.685 | 0.70 ± 0.09 |
| Ta7 | 1 | -4.030 ± 0.287 | 0.35 ± 0.12 |
| Ta8 | 1 | +13.366 ± 0.919 | 0.68 ± <0.01 |

| Site | Nucleus | C_Q (MHz) | Lines with no applied or hyperfine field (MHz) |
| --- | --- | --- | --- |
| Ga1 | ⁶⁹Ga | +17.81 ± 0.38 | 9.73 |
| Ga2 | ⁶⁹Ga | -10.34 ± 0.23 | 5.18 |
| Ga3 | ⁶⁹Ga | -14.96 ± 0.55 | 7.49 |
| Ga4 | ⁶⁹Ga | -14.30 ± 0.12 | 7.19 |
| Ga5 | ⁶⁹Ga | +25.09 ± 0.13 | 12.62 |
| Ga6 | ⁶⁹Ga | -17.67 ± 0.18 | 9.68 |
| Ga7 | ⁶⁹Ga | +18.51 ± 0.23 | 9.34 |
| Ga8 | ⁶⁹Ga | -24.66 ± 0.53 | 12.34 |
| Ga9 | ⁶⁹Ga | -15.41 ± 0.18 | 7.87 |
| Ga10 | ⁶⁹Ga | +24.85 ± 0.18 | 12.67 |
| Ga11 | ⁶⁹Ga | +9.15 ± 0.18 | 5.08 |
| Ga12 | ⁶⁹Ga | -11.03 ± 0.34 | 5.54 |
| Ga13 | ⁶⁹Ga | -32.0 ± 0.1 | 16.2 |
| Ga14 | ⁶⁹Ga | -3.02 ± 0.37 | 1.62 |
| Ga15 | ⁶⁹Ga | -15.17 ± 0.19 | 7.64 |
| Ga16 | ⁶⁹Ga | +26.04 ± 1.01 | 14.28 |
| Ga17 | ⁶⁹Ga | -29.22 ± 0.10 | 15.03 |
| Ga18 | ⁶⁹Ga | -13.91 ± 0.90 | 7.52 |
| Ga19 | ⁶⁹Ga | -16.24 ± 0.34 | 8.84 |
| Ga20 | ⁶⁹Ga | -27.38 ± 1.13 | 15.10 |
| Ga21 | ⁶⁹Ga | +24.51 ± 0.18 | 13.13 |
| Ga22 | ⁶⁹Ga | -24.20 ± 0.05 | 12.68 |
| Ga23 | ⁶⁹Ga | -15.96 ± 0.14 | 8.00 |
| Ga24 | ⁶⁹Ga | +25.65 ± 0.22 | 13.30 |
| Ga25 | ⁶⁹Ga | -16.56 ± 0.80 | 8.53 |
| Ga26 | ⁶⁹Ga | -7.81 ± 0.64 | 3.91 |
| Ba1 | ¹³⁷Ba | +9.61 ± 0.55 | 5.34 |
| Ba2 | ¹³⁷Ba | -2.85 ± 0.10 | 1.55 |
| Ba3 | ¹³⁷Ba | -19.55 ± 1.18 | 10.40 |
| Ba4 | ¹³⁷Ba | +14.62 ± 1.51 | 8.03 |
| Ba5 | ¹³⁷Ba | -12.73 ± 0.47 | 6.39 |
| Ba6 | ¹³⁷Ba | +23.60 ± 2.08 | 11.98 |
| Ta1 | ¹⁸¹Ta | +1577.1 ± 205.9 | 125.5, 221.5, 336.8 |
| Ta2 | ¹⁸¹Ta | -470.3 ± 44.2 | 44.6, 64.2, 99.7 |
| Ta3 | ¹⁸¹Ta | +1242.3 ± 127.1 | 100.2, 174.1, 265.2 |
| Ta4 | ¹⁸¹Ta | +1175.0 ± 41.3 | 211.9, 155.7, 228.7 |
| Ta5 | ¹⁸¹Ta | +797.9 ± 108.4 | 57.0, 114.0, 171.0 |
| Ta6 | ¹⁸¹Ta | +1360.9 ± 205.8 | 200.0, 176.6, 276.6 |
| Ta7 | ¹⁸¹Ta | -308.9 ± 22.0 | 30.3, 41.9, 65.4 |
| Ta8 | ¹⁸¹Ta | +1024.5 ± 70.4 | 148.6, 133.0, 208.7 |

## BaGa4, a competing phase

Within 0.02 Å its space group is I4/mmm, and its cell of 5 atoms has these vectors in Å, which fix x, y and z: a₁ = (-4.5441, 0.0000, 0.0000); a₂ = (0.0000, 4.5441, 0.0000); a₃ = (2.2720, -2.2720, -5.3369). Each atom's number in VASP's tables for this cell (a supercell has its own), its site and its fractional coordinates are:

```
  1 Ga1   0.37821 0.37821 0.75641
  2 Ga2   0.75000 0.25000 0.50000
  3 Ga2   0.25000 0.75000 0.50000
  4 Ga1   0.62179 0.62179 0.24359
  5 Ba1   0.00000 0.00000 0.00000
```

| Site | Atoms in the cell | Neighbours (within 1.2 times either atom's nearest, as they are or scaled by covalent radii, with no atom but hydrogen between; a cation among anions lists only those) |
| --- | --- | --- |
| Ga1 | 2 | 5 Ga at 2.60–2.65 Å; 4 Ba at 3.47 Å; 1 Ba at 4.04 Å |
| Ga2 | 2 | 4 Ga at 2.65 Å; 4 Ba at 3.50 Å |
| Ba1 | 1 | 16 Ga at 3.47–3.50 Å; 2 Ga at 4.04 Å; 4 Ba at 4.54 Å |

The main run is in r²SCAN, on a 10×10×8 mesh of k-points. Its settings, its last cycles and its gradients are:

```
ENCUT = 600
LASPH = True
EDIFF = 1e-06
ISMEAR = 0
SIGMA = 0.1
METAGGA = R2SCAN
LEFG = True

       N       E                     dE             d eps       ncg     rms          rms(c)
DAV:  19    -0.761051133511E+02   -0.20278E-05   -0.67962E-07 11160   0.122E-02    0.112E-02
DAV:  20    -0.761051184157E+02   -0.50646E-05   -0.38472E-07 11022   0.110E-02    0.168E-03
DAV:  21    -0.761051178799E+02    0.53583E-06   -0.11335E-07 10776   0.103E-02
   1 F= -.76105118E+02 E0= -.76101716E+02  d E =-.680464E-02

Electric field gradients (V/A^2)
---------------------------------------------------------------------
 ion       V_xx      V_yy      V_zz      V_xy      V_xz      V_yz
---------------------------------------------------------------------
   1       2.210     2.210    -4.419    -0.000    -0.000     0.000
   2      28.489    28.489   -56.979    -0.000     0.001    -0.001
   3      28.489    28.489   -56.979    -0.000     0.001    -0.001
   4       2.210     2.210    -4.419    -0.000    -0.000     0.000
   5     -20.061   -20.061    40.121    -0.000    -0.000     0.000
```

For an error bar it is repeated in LAK, on a 10×10×8 mesh of k-points. Its settings, its last cycles and its gradients are:

```
ENCUT = 600
LASPH = True
EDIFF = 1e-06
ISMEAR = 0
SIGMA = 0.1
METAGGA = LAK
LEFG = True

       N       E                     dE             d eps       ncg     rms          rms(c)
DAV:  18     0.875951634909E+02    0.17592E-05   -0.71674E-08 10986   0.465E-03    0.251E-03
DAV:  19     0.875951597855E+02   -0.37054E-05   -0.58139E-08 10896   0.366E-03    0.244E-03
DAV:  20     0.875951597832E+02   -0.23647E-08   -0.51153E-08 10728   0.371E-03
   1 F= 0.87595160E+02 E0= 0.87598087E+02  d E =-.585464E-02

Electric field gradients (V/A^2)
---------------------------------------------------------------------
 ion       V_xx      V_yy      V_zz      V_xy      V_xz      V_yz
---------------------------------------------------------------------
   1       1.754     1.754    -3.508    -0.000    -0.000     0.000
   2      26.862    26.862   -53.723    -0.000     0.001    -0.001
   3      26.862    26.862   -53.723    -0.000     0.001    -0.001
   4       1.754     1.754    -3.508    -0.000    -0.000     0.000
   5     -22.324   -22.324    44.648     0.000    -0.000     0.000
```

At Ba1, atom 5 of the table, the tensor's principal values are -20.06, -20.06 and 40.12 V/Å². As 1 V/Å² is 10²⁰ V/m², Vzz = 4.012×10²¹ V/m², and η = |-2.006 − (-2.006)|/4.012 = 0.00. Its coupling is C_Q = eQVzz/h = 0.02418 × (236) × (4.012) = 22.895 MHz.

| Site | Atoms | Vzz (10²¹ V/m²) | η |
| --- | --- | --- | --- |
| Ga1 | 2 | -0.442 ± 0.091 | 0.00 ± <0.01 |
| Ga2 | 2 | -5.698 ± 0.326 | 0.00 ± <0.01 |
| Ba1 | 1 | +4.012 ± 0.453 | 0.00 ± <0.01 |

| Site | Nucleus | C_Q (MHz) | Lines with no applied or hyperfine field (MHz) |
| --- | --- | --- | --- |
| Ga1 | ⁶⁹Ga | -1.83 ± 0.38 | 0.91 |
| Ga2 | ⁶⁹Ga | -23.56 ± 1.35 | 11.78 |
| Ba1 | ¹³⁷Ba | +22.89 ± 2.58 | 11.45 |

## Ta3Ga2, a competing phase

Within 0.02 Å its space group is P4/mbm, and its cell of 10 atoms has these vectors in Å, which fix x, y and z: a₁ = (0.0000, 0.0000, 3.4754); a₂ = (6.8476, 0.0000, 0.0000); a₃ = (0.0000, 6.8476, 0.0000). Each atom's number in VASP's tables for this cell (a supercell has its own), its site and its fractional coordinates are:

```
  1 Ga1   0.00000 0.62568 0.12568
  2 Ga1   0.00000 0.87432 0.62568
  3 Ga1   0.00000 0.12568 0.37432
  4 Ga1   0.00000 0.37432 0.87432
  5 Ta1   0.50000 0.67558 0.82443
  6 Ta1   0.50000 0.82443 0.32442
  7 Ta1   0.50000 0.32442 0.17558
  8 Ta1   0.50000 0.17558 0.67558
  9 Ta2   0.00000 0.50000 0.50000
 10 Ta2   0.00000 0.00000 0.00000
```

| Site | Atoms in the cell | Neighbours (within 1.2 times either atom's nearest, as they are or scaled by covalent radii, with no atom but hydrogen between; a cation among anions lists only those) |
| --- | --- | --- |
| Ga1 | 4 | 1 Ga at 2.43 Å; 8 Ta at 2.59–2.72 Å |
| Ta1 | 4 | 6 Ga at 2.59–2.72 Å; 11 Ta at 3.07–3.57 Å |
| Ta2 | 2 | 4 Ga at 2.70 Å; 8 Ta at 3.07 Å; 2 Ta at 3.48 Å |

The main run is in r²SCAN, on a 12×6×6 mesh of k-points. Its settings, its last cycles and its gradients are:

```
ENCUT = 600
LASPH = True
EDIFF = 2e-06
ISMEAR = 0
SIGMA = 0.1
METAGGA = R2SCAN
LEFG = True

       N       E                     dE             d eps       ncg     rms          rms(c)
DAV:  11    -0.355885422669E+03    0.82210E-04   -0.22893E-04 13792   0.532E-02    0.387E-01
DAV:  12    -0.355885436683E+03   -0.14014E-04   -0.14109E-04 14440   0.296E-02    0.626E-02
DAV:  13    -0.355885438049E+03   -0.13663E-05   -0.38058E-06  8752   0.966E-03
   1 F= -.35588544E+03 E0= -.35587934E+03  d E =-.121952E-01

Electric field gradients (V/A^2)
---------------------------------------------------------------------
 ion       V_xx      V_yy      V_zz      V_xy      V_xz      V_yz
---------------------------------------------------------------------
   1      -8.129    -8.129    16.257    15.001    -0.000     0.000
   2      -8.129    -8.129    16.257   -15.001    -0.000     0.000
   3      -8.129    -8.129    16.257   -15.001     0.000    -0.000
   4      -8.129    -8.129    16.257    15.001     0.000     0.000
   5       7.577     7.577   -15.154   -52.109    -0.000    -0.000
   6       7.577     7.577   -15.154    52.109    -0.000     0.000
   7       7.577     7.577   -15.154   -52.109     0.000    -0.000
   8       7.577     7.577   -15.154    52.109     0.000    -0.000
   9      -1.618    -1.618     3.237    -0.000    -0.000     0.000
  10      -1.618    -1.618     3.237    -0.000    -0.000    -0.000
```

For an error bar it is repeated in LAK, on a 12×6×6 mesh of k-points. Its settings, its last cycles and its gradients are:

```
ENCUT = 600
LASPH = True
EDIFF = 2e-06
ISMEAR = 0
SIGMA = 0.1
METAGGA = LAK
LEFG = True

       N       E                     dE             d eps       ncg     rms          rms(c)
DAV:  30     0.321188057192E+03   -0.71272E-05   -0.11844E-07  6218   0.162E-03    0.302E-03
DAV:  31     0.321188052034E+03   -0.51581E-05   -0.10090E-07  6086   0.155E-03    0.186E-03
DAV:  32     0.321188051103E+03   -0.93017E-06   -0.83071E-08  6062   0.132E-03
   1 F= 0.32118805E+03 E0= 0.32119376E+03  d E =-.114233E-01

Electric field gradients (V/A^2)
---------------------------------------------------------------------
 ion       V_xx      V_yy      V_zz      V_xy      V_xz      V_yz
---------------------------------------------------------------------
   1      -8.020    -8.020    16.040    13.408     0.000    -0.000
   2      -8.020    -8.020    16.040   -13.408     0.000     0.000
   3      -8.020    -8.020    16.040   -13.408     0.000     0.000
   4      -8.020    -8.020    16.040    13.408     0.000    -0.000
   5       9.444     9.444   -18.888   -57.703    -0.000    -0.000
   6       9.444     9.444   -18.888    57.703    -0.000     0.000
   7       9.444     9.444   -18.888   -57.703     0.000    -0.000
   8       9.444     9.444   -18.888    57.703     0.000    -0.000
   9      -8.394    -8.394    16.789    -0.000     0.000     0.000
  10      -8.394    -8.394    16.789     0.000     0.000    -0.000
```

At Ta1, atom 5 of the table, the tensor's principal values are -15.15, -44.53 and 59.69 V/Å². As 1 V/Å² is 10²⁰ V/m², Vzz = 5.969×10²¹ V/m², and η = |-1.515 − (-4.453)|/5.969 = 0.49. Its coupling is C_Q = eQVzz/h = 0.02418 × (3170) × (5.969) = 457.495 MHz.

| Site | Atoms | Vzz (10²¹ V/m²) | η |
| --- | --- | --- | --- |
| Ga1 | 4 | -2.313 ± 0.170 | 0.41 ± 0.09 |
| Ta1 | 4 | +5.969 ± 0.746 | 0.49 ± 0.05 |
| Ta2 | 2 | +0.324 ± 1.355 | 0.00 ± <0.01 |

| Site | Nucleus | C_Q (MHz) | Lines with no applied or hyperfine field (MHz) |
| --- | --- | --- | --- |
| Ga1 | ⁶⁹Ga | -9.56 ± 0.70 | 4.91 |
| Ta1 | ¹⁸¹Ta | +457.5 ± 57.2 | 53.6, 60.5, 95.6 |
| Ta2 | ¹⁸¹Ta | +24.81 ± 103.88 | 1.77, 3.54, 5.32 |

## BaGa2, a competing phase

Within 0.02 Å its space group is P6/mmm, and its cell of 3 atoms has these vectors in Å, which fix x, y and z: a₁ = (4.3826, 0.0000, 0.0000); a₂ = (-2.1913, 3.7955, 0.0000); a₃ = (0.0000, 0.0000, 5.1104). Each atom's number in VASP's tables for this cell (a supercell has its own), its site and its fractional coordinates are:

```
  1 Ga1   0.33333 0.66667 0.50000
  2 Ga1   0.66667 0.33333 0.50000
  3 Ba1   0.00000 0.00000 0.00000
```

| Site | Atoms in the cell | Neighbours (within 1.2 times either atom's nearest, as they are or scaled by covalent radii, with no atom but hydrogen between; a cation among anions lists only those) |
| --- | --- | --- |
| Ga1 | 2 | 3 Ga at 2.53 Å; 6 Ba at 3.60 Å |
| Ba1 | 1 | 12 Ga at 3.60 Å; 6 Ba at 4.38 Å |

The main run is in r²SCAN, on a 11×11×8 mesh of k-points. Its settings, its last cycles and its gradients are:

```
ENCUT = 600
LASPH = True
EDIFF = 6e-07
ISMEAR = 0
SIGMA = 0.1
METAGGA = R2SCAN
LEFG = True

       N       E                     dE             d eps       ncg     rms          rms(c)
DAV:  13    -0.524003272482E+02    0.65773E-05   -0.23924E-07  6064   0.334E-03    0.168E-03
DAV:  14    -0.524003256369E+02    0.16113E-05   -0.85404E-08  5304   0.315E-03    0.581E-03
DAV:  15    -0.524003259588E+02   -0.32187E-06   -0.53907E-08  5208   0.227E-03
   1 F= -.52400326E+02 E0= -.52395717E+02  d E =-.921711E-02

Electric field gradients (V/A^2)
---------------------------------------------------------------------
 ion       V_xx      V_yy      V_zz      V_xy      V_xz      V_yz
---------------------------------------------------------------------
   1     -19.649   -19.648    39.297     0.001    -0.000    -0.000
   2     -19.649   -19.648    39.297     0.001    -0.000    -0.000
   3      27.621    27.620   -55.241    -0.000    -0.000    -0.000
```

For an error bar it is repeated in LAK, on a 11×11×8 mesh of k-points. Its settings, its last cycles and its gradients are:

```
ENCUT = 600
LASPH = True
EDIFF = 6e-07
ISMEAR = 0
SIGMA = 0.1
METAGGA = LAK
LEFG = True

       N       E                     dE             d eps       ncg     rms          rms(c)
DAV:  15     0.611720310790E+02    0.60945E-05   -0.24456E-08  4712   0.173E-03    0.122E-04
DAV:  16     0.611720323824E+02    0.13035E-05   -0.15203E-08  4840   0.137E-03    0.150E-04
DAV:  17     0.611720326977E+02    0.31522E-06   -0.10966E-08  4496   0.108E-03
   1 F= 0.61172033E+02 E0= 0.61176502E+02  d E =-.893903E-02

Electric field gradients (V/A^2)
---------------------------------------------------------------------
 ion       V_xx      V_yy      V_zz      V_xy      V_xz      V_yz
---------------------------------------------------------------------
   1     -23.139   -23.139    46.278     0.001    -0.000    -0.000
   2     -23.139   -23.139    46.278     0.001    -0.000    -0.000
   3      30.385    30.385   -60.770    -0.000    -0.000    -0.000
```

At Ba1, atom 3 of the table, the tensor's principal values are 27.62, 27.62 and -55.24 V/Å². As 1 V/Å² is 10²⁰ V/m², Vzz = -5.524×10²¹ V/m², and η = |2.762 − (2.762)|/5.524 = 0.00. Its coupling is C_Q = eQVzz/h = 0.02418 × (236) × (-5.524) = -31.523 MHz.

| Site | Atoms | Vzz (10²¹ V/m²) | η |
| --- | --- | --- | --- |
| Ga1 | 2 | +3.930 ± 0.698 | 0.00 ± <0.01 |
| Ba1 | 1 | -5.524 ± 0.553 | 0.00 ± <0.01 |

| Site | Nucleus | C_Q (MHz) | Lines with no applied or hyperfine field (MHz) |
| --- | --- | --- | --- |
| Ga1 | ⁶⁹Ga | +16.25 ± 2.89 | 8.12 |
| Ba1 | ¹³⁷Ba | -31.5 ± 3.2 | 15.8 |

## Pictures

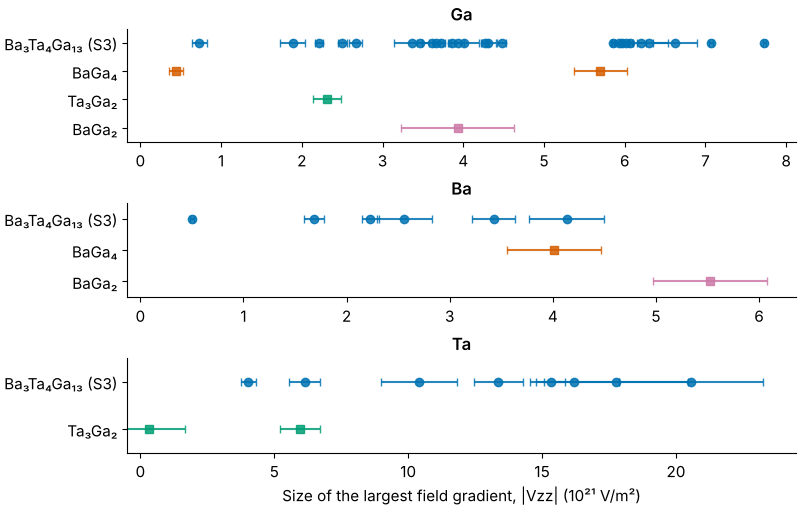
The size of the largest principal field gradient, |Vzz|, at each site of Ba3Ta4Ga13 (S3), as circles, and of its competing phases, as squares, in VASP's r²SCAN. A bar is the change to LAK. Each element has its own scale.

## Wall times

Each is the whole time from the start to the converged result. Like runs can differ several times over from one machine to another.

```
VASP, r²SCAN, field gradients, Ba3Ta4Ga13 (S3), 40 atoms, 600 eV, 9×5×2 k-points: 275.2 min on 30 virtual CPU cores (AMD EPYC)
VASP, LAK, field gradients, Ba3Ta4Ga13 (S3), 40 atoms, 600 eV, 9×5×2 k-points: 209.8 min on 30 virtual CPU cores (AMD EPYC)
VASP, r²SCAN, field gradients, BaGa4, 5 atoms, 600 eV, 10×10×8 k-points: 4.9 min on 16 virtual CPU cores (AMD EPYC)
VASP, LAK, field gradients, BaGa4, 5 atoms, 600 eV, 10×10×8 k-points: 4.3 min on 16 virtual CPU cores (AMD EPYC)
VASP, r²SCAN, field gradients, Ta3Ga2, 10 atoms, 600 eV, 12×6×6 k-points: 3.8 min on 16 virtual CPU cores (AMD EPYC)
VASP, LAK, field gradients, Ta3Ga2, 10 atoms, 600 eV, 12×6×6 k-points: 4.8 min on 16 virtual CPU cores (AMD EPYC)
VASP, r²SCAN, field gradients, BaGa2, 3 atoms, 600 eV, 11×11×8 k-points: 0.60 min on 16 virtual CPU cores (AMD EPYC)
VASP, LAK, field gradients, BaGa2, 3 atoms, 600 eV, 11×11×8 k-points: 0.78 min on 16 virtual CPU cores (AMD EPYC)
```

## Warnings and later runs

These are from the report's output for this calculation, and apply here too.

Warning: VASP freezes the atoms' inner shells, so their response is missing from its field gradients, and from their ±. In tests with a second program, our DFT code, freezing them usually left the gradients too small at Ga, often by more than such a ±. Any quadrupole coupling, splitting or resonance there would share that error.

Further known sources of error: the PAW files or their frozen cores.
